# Raman spectra of a single crystal: BaCaPb4Br2O5, polymorph F1

The nominal charges in BaCaPb4Br2O5 are Ba +2, Ca +2, Pb +2, Br -1 and O -2.

The state of this polymorph that was run is F1-1.

The modes are from r²SCAN+rVV10, and the response to a field from r²SCAN, in our DFT code.

A single crystal shows a mode's Raman tensor entry by entry. With the laser polarised along i and the analyser along j, a line's area goes as the square of the entry ij, summed over a degenerate mode's partners, times (ν₀ − ν)⁴ (n + 1)/ν, as in a powder. So turning the crystal sorts the lines by symmetry. The tensors are those calculated for the Raman spectrum, in the Cartesian axes of the relaxed cell, and are printed in its log.

The largest area is that of the mode at 20 cm⁻¹ (B1g) in the geometry xy, where the squared entry is 0.7945 Å⁴/amu. With that as 100, at 532 nm and 300 K, the areas are:

| cm⁻¹ | Symmetry | xx | yy | zz | yz | xz | xy |
| --- | --- | --- | --- | --- | --- | --- | --- |
| 19.8 | B3g | 0.0 | 0.0 | 0.0 | 0.2 | 0.0 | 0.0 |
| 19.9 | B1g | 0.0 | 0.0 | 0.0 | 0.0 | 0.0 | 100.0 |
| 23.9 | B2g | 0.0 | 0.0 | 0.0 | 0.0 | 49.3 | 0.0 |
| 24.9 | Ag | 21.9 | 1.2 | 8.6 | 0.0 | 0.0 | 0.0 |
| 32.1 | B3g | 0.0 | 0.0 | 0.0 | 0.8 | 0.0 | 0.0 |
| 33.0 | Ag | 4.5 | 35.2 | 10.7 | 0.0 | 0.0 | 0.0 |
| 41.5 | B1g | 0.0 | 0.0 | 0.0 | 0.0 | 0.0 | 0.0 |
| 45.5 | B3g | 0.0 | 0.0 | 0.0 | 3.4 | 0.0 | 0.0 |
| 48.4 | B1g | 0.0 | 0.0 | 0.0 | 0.0 | 0.0 | 33.1 |
| 50.0 | B1g | 0.0 | 0.0 | 0.0 | 0.0 | 0.0 | 11.2 |
| 52.3 | B2g | 0.0 | 0.0 | 0.0 | 0.0 | 2.9 | 0.0 |
| 55.8 | B3g | 0.0 | 0.0 | 0.0 | 13.4 | 0.0 | 0.0 |
| 58.3 | B2g | 0.0 | 0.0 | 0.0 | 0.0 | 0.1 | 0.0 |
| 60.4 | Ag | 1.2 | 0.1 | 0.3 | 0.0 | 0.0 | 0.0 |
| 64.2 | Ag | 1.5 | 3.7 | 0.6 | 0.0 | 0.0 | 0.0 |
| 66.5 | B2g | 0.0 | 0.0 | 0.0 | 0.0 | 1.1 | 0.0 |
| 67.6 | B3g | 0.0 | 0.0 | 0.0 | 1.2 | 0.0 | 0.0 |
| 70.0 | Ag | 0.2 | 14.0 | 0.6 | 0.0 | 0.0 | 0.0 |
| 71.9 | B1g | 0.0 | 0.0 | 0.0 | 0.0 | 0.0 | 0.2 |
| 74.9 | B3g | 0.0 | 0.0 | 0.0 | 5.3 | 0.0 | 0.0 |
| 75.9 | B1g | 0.0 | 0.0 | 0.0 | 0.0 | 0.0 | 4.2 |
| 76.0 | B2g | 0.0 | 0.0 | 0.0 | 0.0 | 0.2 | 0.0 |
| 81.9 | B2g | 0.0 | 0.0 | 0.0 | 0.0 | 0.9 | 0.0 |
| 82.2 | Ag | 5.1 | 38.0 | 3.7 | 0.0 | 0.0 | 0.0 |
| 84.4 | B3g | 0.0 | 0.0 | 0.0 | 0.4 | 0.0 | 0.0 |
| 86.1 | B1g | 0.0 | 0.0 | 0.0 | 0.0 | 0.0 | 0.1 |
| 87.1 | B2g | 0.0 | 0.0 | 0.0 | 0.0 | 2.9 | 0.0 |
| 87.1 | Ag | 17.6 | 23.0 | 21.6 | 0.0 | 0.0 | 0.0 |
| 92.7 | Ag | 13.4 | 0.3 | 10.5 | 0.0 | 0.0 | 0.0 |
| 93.8 | B2g | 0.0 | 0.0 | 0.0 | 0.0 | 45.1 | 0.0 |
| 95.0 | B1g | 0.0 | 0.0 | 0.0 | 0.0 | 0.0 | 0.0 |
| 96.8 | B3g | 0.0 | 0.0 | 0.0 | 0.3 | 0.0 | 0.0 |
| 102.5 | B2g | 0.0 | 0.0 | 0.0 | 0.0 | 0.0 | 0.0 |
| 103.4 | B1g | 0.0 | 0.0 | 0.0 | 0.0 | 0.0 | 0.2 |
| 104.7 | B3g | 0.0 | 0.0 | 0.0 | 0.0 | 0.0 | 0.0 |
| 111.6 | Ag | 8.0 | 0.2 | 7.3 | 0.0 | 0.0 | 0.0 |
| 122.5 | Ag | 5.1 | 31.6 | 4.8 | 0.0 | 0.0 | 0.0 |
| 122.8 | B1g | 0.0 | 0.0 | 0.0 | 0.0 | 0.0 | 4.1 |
| 126.3 | B3g | 0.0 | 0.0 | 0.0 | 0.0 | 0.0 | 0.0 |
| 127.2 | Ag | 7.2 | 14.5 | 0.1 | 0.0 | 0.0 | 0.0 |
| 128.9 | B2g | 0.0 | 0.0 | 0.0 | 0.0 | 3.1 | 0.0 |
| 138.2 | B2g | 0.0 | 0.0 | 0.0 | 0.0 | 0.1 | 0.0 |
| 153.6 | B2g | 0.0 | 0.0 | 0.0 | 0.0 | 5.9 | 0.0 |
| 156.4 | Ag | 0.0 | 2.9 | 0.8 | 0.0 | 0.0 | 0.0 |
| 182.3 | Ag | 7.2 | 0.1 | 10.7 | 0.0 | 0.0 | 0.0 |
| 186.4 | B2g | 0.0 | 0.0 | 0.0 | 0.0 | 0.6 | 0.0 |
| 223.9 | Ag | 0.2 | 0.0 | 2.6 | 0.0 | 0.0 | 0.0 |
| 229.5 | B2g | 0.0 | 0.0 | 0.0 | 0.0 | 1.1 | 0.0 |
| 229.6 | B3g | 0.0 | 0.0 | 0.0 | 4.9 | 0.0 | 0.0 |
| 230.5 | B1g | 0.0 | 0.0 | 0.0 | 0.0 | 0.0 | 0.0 |
| 241.7 | B1g | 0.0 | 0.0 | 0.0 | 0.0 | 0.0 | 0.9 |
| 242.5 | B3g | 0.0 | 0.0 | 0.0 | 6.3 | 0.0 | 0.0 |
| 265.8 | B2g | 0.0 | 0.0 | 0.0 | 0.0 | 3.7 | 0.0 |
| 268.4 | Ag | 0.0 | 0.2 | 0.7 | 0.0 | 0.0 | 0.0 |
| 290.2 | Ag | 11.7 | 1.0 | 0.7 | 0.0 | 0.0 | 0.0 |
| 293.2 | B2g | 0.0 | 0.0 | 0.0 | 0.0 | 0.0 | 0.0 |
| 303.6 | B3g | 0.0 | 0.0 | 0.0 | 0.4 | 0.0 | 0.0 |
| 304.2 | B1g | 0.0 | 0.0 | 0.0 | 0.0 | 0.0 | 0.1 |
| 312.4 | B1g | 0.0 | 0.0 | 0.0 | 0.0 | 0.0 | 3.7 |
| 316.2 | B3g | 0.0 | 0.0 | 0.0 | 0.1 | 0.0 | 0.0 |
| 336.4 | B2g | 0.0 | 0.0 | 0.0 | 0.0 | 1.0 | 0.0 |
| 336.8 | Ag | 0.0 | 0.3 | 1.0 | 0.0 | 0.0 | 0.0 |
| 360.7 | B3g | 0.0 | 0.0 | 0.0 | 0.0 | 0.0 | 0.0 |
| 363.7 | Ag | 2.1 | 0.5 | 3.3 | 0.0 | 0.0 | 0.0 |
| 374.1 | B1g | 0.0 | 0.0 | 0.0 | 0.0 | 0.0 | 0.0 |
| 384.7 | B2g | 0.0 | 0.0 | 0.0 | 0.0 | 0.2 | 0.0 |
| 416.9 | B1g | 0.0 | 0.0 | 0.0 | 0.0 | 0.0 | 0.1 |
| 420.4 | B3g | 0.0 | 0.0 | 0.0 | 0.1 | 0.0 | 0.0 |
| 432.8 | Ag | 3.4 | 11.0 | 6.3 | 0.0 | 0.0 | 0.0 |
| 437.3 | B2g | 0.0 | 0.0 | 0.0 | 0.0 | 0.0 | 0.0 |
| 444.2 | Ag | 3.8 | 10.2 | 10.7 | 0.0 | 0.0 | 0.0 |
| 452.2 | B2g | 0.0 | 0.0 | 0.0 | 0.0 | 0.1 | 0.0 |
| 476.7 | B3g | 0.0 | 0.0 | 0.0 | 0.0 | 0.0 | 0.0 |
| 531.4 | B1g | 0.0 | 0.0 | 0.0 | 0.0 | 0.0 | 6.2 |
| 540.3 | B2g | 0.0 | 0.0 | 0.0 | 0.0 | 0.2 | 0.0 |
| 542.4 | B3g | 0.0 | 0.0 | 0.0 | 0.2 | 0.0 | 0.0 |
| 542.6 | Ag | 25.8 | 31.8 | 4.3 | 0.0 | 0.0 | 0.0 |
| 546.5 | B1g | 0.0 | 0.0 | 0.0 | 0.0 | 0.0 | 0.1 |

The Raman tensors are static ones, which hold for a laser well below the crystal's electronic transitions. On its k-mesh, r²SCAN+rVV10 gives a gap of 2.91 eV and a smallest direct gap of 2.96 eV. The r²SCAN run for the field gives a gap of 2.96 eV on its own mesh. The laser's 2.33 eV is 0.58 eV below the smallest calculated gap, where the approach to resonance can already strengthen some lines more than others.

These gaps are only a guide to where absorption starts, since semilocal functionals tend to make gaps too small, a k-mesh can miss the band edges, and excitons are left out. The modes' frequencies and symmetries don't depend on the laser, but the strengths are those of scattering far from resonance, and a spectrum measured with this laser may have different ones.

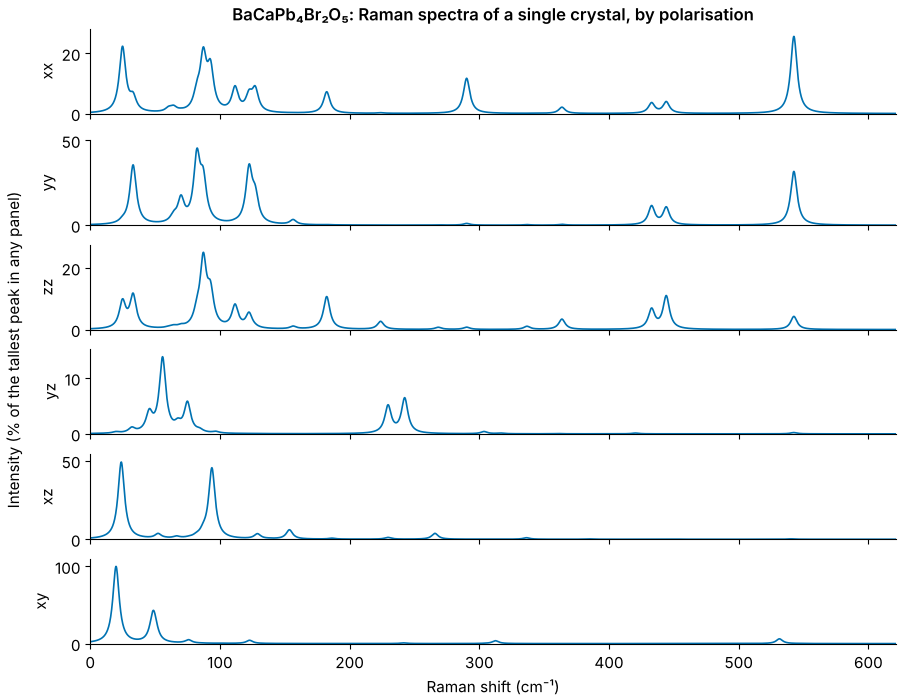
The Raman spectra of a single crystal of polymorph F1 of BaCaPb4Br2O5 at 532 nm and 300 K, with resonance left out. Each panel's two letters are the Cartesian axes along which the incoming and the scattered light are polarised, and each has its own scale. Lines are drawn 6 cm⁻¹ wide.
